# Phonon polaritons: Sc2SnI8, polymorph F1

The nominal charges in Sc2SnI8 are Sc +3, Sn +2 and I -1.

The state of this polymorph that was run is F1-1.

The modes are from r²SCAN+rVV10, and the response to a field from r²SCAN, in our DFT code.

Light and a polar vibration of the same frequency mix into a phonon polariton. Its wave vector is k = 2πν√ε(ν), where ε(ν) is ε∞ plus each mode's S/(ν₀² − ν²). The strengths S follow from the Born charges and the modes, and are printed in the log of the infrared spectrum.

With ε∞ of 5.714, 4.526 and 5.581 along x, y and z, and without damping, these give the following. A dash marks a negative permittivity, at which no wave travels. Only the diagonal is used, which is approximate in a crystal of this low symmetry.

| cm⁻¹ | ε xx | ε yy | ε zz | k/2π along x, y, z's fields (cm⁻¹) |
| --- | --- | --- | --- | --- |
| 5.4 | 13.48 | 5.72 | 11.19 | 20 13 18 |
| 10.4 | 13.56 | 5.73 | 11.22 | 38 25 35 |
| 15.4 | 13.69 | 5.75 | 11.29 | 57 37 52 |
| 20.4 | 14.30 | 6.05 | 11.47 | 77 50 69 |
| 25.4 | 14.07 | 5.69 | 11.50 | 95 61 86 |
| 30.4 | 14.43 | 5.76 | 11.68 | 115 73 104 |
| 35.4 | 14.91 | 5.81 | 11.94 | 137 85 122 |
| 40.4 | 15.75 | 5.90 | 12.37 | 160 98 142 |
| 45.4 | 16.08 | 5.78 | 11.76 | 182 109 156 |
| 50.4 | 17.86 | 5.82 | 10.99 | 213 122 167 |
| 55.4 | 17.94 | 6.01 | 12.72 | 235 136 198 |
| 60.4 | 18.58 | 5.37 | 13.72 | 260 140 224 |
| 65.4 | 37.93 | 6.18 | 15.53 | 403 163 258 |
| 70.4 | -5.40 | 6.81 | 21.80 | – 184 329 |
| 75.4 | 4.20 | 7.35 | 23.94 | 155 204 369 |
| 80.4 | 10.79 | 1.76 | -22.53 | 264 107 – |
| 85.4 | 17.59 | 5.31 | 5.60 | 358 197 202 |
| 90.4 | 5.19 | 5.09 | 7.64 | 206 204 250 |
| 95.4 | 29.40 | 5.96 | 13.35 | 517 233 349 |
| 100.4 | 57.91 | 8.34 | 43.98 | 764 290 666 |
| 105.4 | -37.89 | 5.81 | 10.35 | – 254 339 |
| 110.4 | -6.68 | 6.39 | 12.63 | – 279 392 |
| 115.4 | 2.09 | 8.33 | 15.24 | 167 333 450 |
| 120.4 | 0.41 | 4.99 | 19.19 | 77 269 527 |
| 125.4 | 3.55 | 7.00 | 31.95 | 236 332 709 |
| 130.4 | 5.35 | -7.75 | -141.77 | 302 – – |
| 135.4 | 6.82 | 3.94 | -7.95 | 354 269 – |
| 140.4 | 8.23 | 4.80 | 0.88 | 403 307 131 |
| 145.4 | 9.82 | 5.19 | 4.48 | 456 331 308 |
| 150.4 | 11.94 | 5.47 | 6.75 | 520 352 391 |
| 155.4 | 15.53 | 5.72 | 8.61 | 612 372 456 |
| 160.4 | 25.01 | 5.99 | 10.50 | 802 393 520 |
| 165.4 | 1006.76 | 9.75 | 19.04 | 5248 517 722 |
| 170.4 | -10.06 | 6.52 | 15.37 | – 435 668 |
| 175.4 | 0.29 | 7.13 | 20.30 | 95 469 790 |
| 180.4 | 4.73 | 8.30 | 30.90 | 392 520 1003 |
| 185.4 | 8.41 | 12.88 | 77.02 | 538 665 1627 |
| 190.4 | 12.80 | -3.21 | -95.96 | 681 – – |
| 195.4 | 23.56 | 4.08 | -24.78 | 949 395 – |
| 200.4 | 140.92 | 6.97 | -11.31 | 2379 529 – |
| 205.4 | -26.00 | 27.96 | -7.13 | – 1086 – |
| 210.4 | -11.28 | 1.96 | -4.63 | – 295 – |
| 215.4 | -5.82 | 4.08 | -2.68 | – 435 – |
| 220.4 | -3.14 | 5.11 | -1.32 | – 498 – |
| 225.4 | -1.50 | 6.09 | -0.27 | – 556 – |
| 230.4 | -0.35 | 7.55 | 0.61 | – 633 180 |
| 235.4 | 0.62 | 11.56 | 1.51 | 186 800 290 |
| 240.4 | 1.01 | 4.23 | 2.63 | 241 495 390 |
| 245.4 | -1.29 | -43.87 | -7.89 | – – – |
| 250.4 | 1.37 | -3.07 | 0.66 | 293 – 203 |
| 255.4 | 1.87 | 0.07 | 1.52 | 350 68 315 |
| 260.4 | 2.22 | 1.30 | 1.98 | 388 297 366 |
| 265.4 | 2.50 | 1.98 | 2.30 | 419 373 403 |
| 270.4 | 2.73 | 2.41 | 2.56 | 447 420 433 |
| 275.4 | 2.93 | 2.71 | 2.78 | 471 454 459 |
| 280.4 | 3.11 | 2.94 | 2.97 | 494 481 483 |
| 285.4 | 3.26 | 3.11 | 3.13 | 516 504 505 |
| 290.4 | 3.40 | 3.26 | 3.27 | 536 524 525 |
| 295.4 | 3.53 | 3.37 | 3.40 | 555 542 545 |
| 300.4 | 3.64 | 3.47 | 3.52 | 573 559 564 |
| 305.4 | 3.75 | 3.55 | 3.62 | 591 575 581 |
| 310.4 | 3.84 | 3.62 | 3.72 | 608 591 599 |
| 315.4 | 3.93 | 3.68 | 3.81 | 625 605 616 |
| 320.4 | 4.01 | 3.74 | 3.89 | 642 619 632 |

Where some of the whole tensor's principal values are negative and others positive the crystal is hyperbolic, and guides light on cones. These are the ranges over which the number of negative values stays the same, leaving out those narrower than 3 cm⁻¹:

| From (cm⁻¹) | To (cm⁻¹) | Signs |
| --- | --- | --- |
| 103 | 115 | one principal value negative |
| 117 | 121 | one principal value negative |
| 130 | 140 | one principal value negative |
| 165 | 175 | one principal value negative |
| 188 | 201 | one principal value negative |
| 201 | 206 | two negative |
| 208 | 230 | two negative |
| 230 | 234 | one principal value negative |
| 239 | 243 | one principal value negative |
| 245 | 256 | one principal value negative |

A flat face binds a surface polariton near where ε rises through −1, and a small sphere resonates where it rises through −2. Taking each axis as if it were isotropic, and leaving out crossings that lie within 1 cm⁻¹ of a mode with strength along that axis:

| Axis | ε = −1 (cm⁻¹) | ε = −2 (cm⁻¹) |
| --- | --- | --- |
| x | 74, 114, 174, 227 | 74, 113, 174, 224 |
| y | 131, 191, 208, 240, 253 | 131, 191, 208, 240, 252 |
| z | 82, 139, 222, 247 | 82, 138, 218, 247 |

With a break of under 0.5 cm⁻¹ taken as none, the widest band in which ε is under −1 is 201.3–227.4 cm⁻¹ along x, 244.7–253.0 cm⁻¹ along y and 188.3–221.8 cm⁻¹ along z. Such a band can end within 1 cm⁻¹ of a mode, and so at a crossing that the table leaves out.

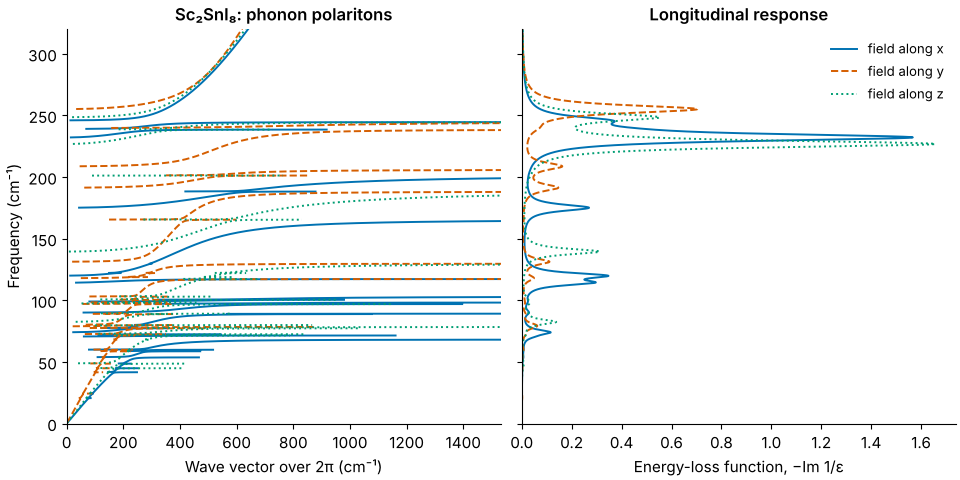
Left: the dispersion of light in polymorph F1 of Sc2SnI8, without damping, for a field along each Cartesian axis. No wave travels where a curve is missing. Right: the energy-loss function with the assumed widths, which peaks at the longitudinal frequencies.

The widest ranges over which it is hyperbolic without a break, on a grid with steps of 0.05 cm⁻¹, are 208–234, 188–206 and 245–256 cm⁻¹.
